# Inelastic neutron scattering: K4TaNbVSbO12, polymorph S14

The nominal charges in K4TaNbVSbO12 are K +1, Ta +5, Nb +5, V +5, Sb +5 and O -2.

The phonons here are calculated in the learned interatomic potential that was used for the structure search.

A neutron that creates a phonon loses that phonon's energy, so the scattering at each momentum transfer Q maps the spectrum. For one mode of angular frequency ω and eigenvector e, the strength is |Σ b·exp(−Q·U·Q/2)·(Q·e)/√m|²·(n + 1)·ħ/(2ω). Σ runs over the primitive cell's N atoms, b is the natural element's coherent scattering length in pymatgen's table, U the atom's mean square displacement, m its mass and n the mode's occupation. The dynamical matrix is taken at Q with the atoms' positions in its phases, so e already holds the phase factor through which the atoms interfere. S(Q, E) is the sum of the strengths in an energy bin, averaged over the directions of Q, and divided by N and by the bin's width. Modes under 0.1 THz are left out.

Polymorph S14's values are those of ordering S39 (Cm, 60 atoms) alone. It stands for 100% of the weight at 300 K, which is its own and that of any other orderings that weren't calculated and are assigned to it. It is periodic, so disorder among the sites isn't included.

## Polymorph S14

The phonons are the learned potential's, from a supercell of 3480 atoms. In each of 40 shells of Q, 0.25 1/Å thick, 100 vectors were drawn at random. The table gives S(Q, E) in thousandths of fm² per meV and atom, averaged over ranges of Q in 1/Å. Empty rows are skipped. Below the optical modes the scattering comes from few of the vectors, and is the least sure. Warming fills the low modes, but its thermal factor also weakens every one-phonon line, so the warm spectrum can lie under the cold one at high energies.

| Energy (meV) | 20 K, Q 0 to 2 | 20 K, Q 2 to 4 | 20 K, Q 4 to 6 | 20 K, Q 6 to 8 | 20 K, Q 8 to 10 | 300 K, Q 2 to 10 |
| --- | --- | --- | --- | --- | --- | --- |
| 0.0 to 2.6 | 0.0 | 0.3 | 0.1 | 0.2 | 1.5 | 3.7 |
| 2.6 to 5.3 | 0.1 | 1.7 | 1.8 | 2.0 | 6.3 | 14.2 |
| 5.3 to 7.9 | 0.2 | 3.4 | 13.3 | 18.0 | 25.0 | 54.4 |
| 7.9 to 10.5 | 0.5 | 7.4 | 13.4 | 28.3 | 40.2 | 62.5 |
| 10.5 to 13.2 | 0.6 | 7.6 | 18.4 | 36.8 | 50.5 | 64.9 |
| 13.2 to 15.8 | 0.6 | 9.8 | 25.8 | 41.5 | 69.8 | 70.7 |
| 15.8 to 18.4 | 0.4 | 7.6 | 20.7 | 33.7 | 54.6 | 49.7 |
| 18.4 to 21.1 | 0.7 | 17.5 | 46.2 | 72.6 | 117.0 | 97.2 |
| 21.1 to 23.7 | 1.3 | 20.1 | 53.9 | 94.3 | 136.1 | 107.6 |
| 23.7 to 26.3 | 1.3 | 17.5 | 46.4 | 80.6 | 111.3 | 85.7 |
| 26.3 to 29.0 | 1.7 | 20.8 | 53.5 | 89.3 | 134.9 | 95.2 |
| 29.0 to 31.6 | 1.4 | 16.7 | 39.1 | 71.7 | 109.6 | 71.9 |
| 31.6 to 34.2 | 1.2 | 14.0 | 35.9 | 65.2 | 98.0 | 61.9 |
| 34.2 to 36.9 | 1.1 | 12.7 | 35.1 | 66.9 | 91.5 | 57.9 |
| 36.9 to 39.5 | 1.0 | 11.7 | 28.4 | 58.3 | 78.0 | 48.0 |
| 39.5 to 42.1 | 1.6 | 12.9 | 32.4 | 64.2 | 87.0 | 52.2 |
| 42.1 to 44.8 | 1.3 | 8.7 | 20.7 | 42.1 | 63.8 | 34.7 |
| 44.8 to 47.4 | 1.6 | 9.9 | 25.4 | 45.2 | 75.5 | 39.0 |
| 47.4 to 50.0 | 1.6 | 7.4 | 20.8 | 32.4 | 51.2 | 27.7 |
| 50.0 to 52.7 | 1.9 | 7.6 | 20.3 | 33.4 | 52.7 | 27.4 |
| 52.7 to 55.3 | 1.8 | 6.6 | 17.9 | 32.6 | 45.3 | 24.3 |
| 55.3 to 57.9 | 1.8 | 9.0 | 21.2 | 42.7 | 61.7 | 31.9 |
| 57.9 to 60.6 | 0.3 | 1.2 | 2.4 | 6.0 | 9.6 | 4.4 |
| 60.6 to 63.2 | 1.1 | 6.2 | 15.9 | 28.9 | 43.0 | 22.4 |
| 63.2 to 65.8 | 0.7 | 3.8 | 10.0 | 16.5 | 26.7 | 13.5 |
| 65.8 to 68.5 | 0.3 | 2.2 | 6.7 | 12.0 | 16.9 | 9.0 |
| 68.5 to 71.1 | 0.3 | 1.6 | 4.9 | 7.8 | 11.6 | 6.1 |
| 71.1 to 73.7 | 0.2 | 1.2 | 3.0 | 5.3 | 8.4 | 4.2 |
| 73.7 to 76.4 | 0.3 | 1.6 | 4.4 | 7.2 | 12.1 | 5.9 |
| 76.4 to 79.0 | 0.4 | 2.2 | 5.6 | 10.7 | 15.7 | 7.9 |
| 79.0 to 81.6 | 0.5 | 2.9 | 8.5 | 14.8 | 22.7 | 11.3 |
| 81.6 to 84.3 | 0.2 | 1.2 | 3.5 | 5.8 | 9.1 | 4.4 |
| 84.3 to 86.9 | 0.0 | 0.4 | 1.1 | 2.2 | 2.8 | 1.5 |
| 86.9 to 89.5 | 0.0 | 0.1 | 0.2 | 0.5 | 0.8 | 0.3 |
| 89.5 to 92.2 | 0.0 | 0.0 | 0.1 | 0.1 | 0.1 | 0.1 |
| 92.2 to 94.8 | 0.0 | 0.0 | 0.1 | 0.1 | 0.2 | 0.1 |
| 94.8 to 97.4 | 0.0 | 0.1 | 0.5 | 0.7 | 0.7 | 0.4 |
| 97.4 to 100.1 | 0.1 | 0.5 | 1.2 | 2.6 | 3.7 | 1.7 |
| 100.1 to 102.7 | 0.1 | 0.4 | 1.3 | 1.9 | 3.6 | 1.5 |
| 102.7 to 105.3 | 0.5 | 2.4 | 5.7 | 12.3 | 19.8 | 8.9 |
| 105.3 to 108.0 | 0.6 | 2.3 | 5.9 | 10.8 | 17.8 | 8.1 |
| 108.0 to 110.6 | 0.4 | 1.5 | 3.8 | 7.2 | 10.6 | 5.1 |
| 110.6 to 113.2 | 0.5 | 1.6 | 4.1 | 7.5 | 11.5 | 5.5 |
| 113.2 to 115.9 | 0.2 | 1.0 | 2.3 | 4.5 | 6.8 | 3.0 |
| 115.9 to 118.5 | 0.2 | 0.5 | 1.4 | 2.5 | 4.1 | 1.7 |

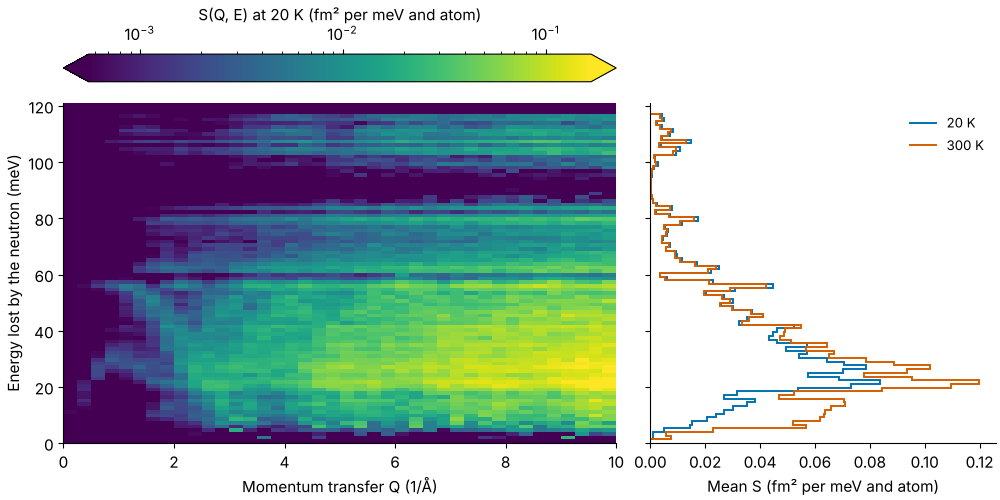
The coherent one-phonon scattering by a powder of S14 at 20 K (left, on a logarithmic scale), and its mean over Q from 2 to 10 1/Å at two temperatures (right). The speckle comes from sampling 100 vectors in each shell of Q.

These are the peaks of the mean spectrum at 20 K. A peak is a bin, 1.32 meV wide, that stands over three combined standard errors above the dip between it and any higher one. The search starts after the first bin that lies wholly above 0.1 THz, and at most the ten highest are listed.

| Energy (meV) | THz | S (fm² per meV and atom) | Standard error of S over ten batches of directions |
| --- | --- | --- | --- |
| 15.1 | 3.66 | 0.0380 | ±0.0015 |
| 21.7 | 5.25 | 0.0836 | ±0.0014 |
| 27.0 | 6.53 | 0.0787 | ±0.0019 |
| 34.9 | 8.44 | 0.0570 | ±0.0009 |
| 41.5 | 10.03 | 0.0523 | ±0.0015 |
| 45.4 | 10.98 | 0.0411 | ±0.0007 |
| 56.0 | 13.53 | 0.0445 | ±0.0014 |
| 62.5 | 15.12 | 0.0250 | ±0.0007 |
| 79.7 | 19.26 | 0.0173 | ±0.0004 |
| 107.3 | 25.94 | 0.0147 | ±0.0004 |

## Limits

As a test, six supercells were drawn from the harmonic phonons' own distribution of displacements, with zero-point motion. This is the rms force that the harmonic constants miss in them, as a share of the whole, at the first of 100, 300 and 600 K where it passes 40%. The test's supercell is smaller than the phonons', and has harmonic constants of its own. A large share need not shift an element's mean frequency much.

| T (K) | All atoms of S14 | O | K | V | Nb | Sb | Ta |
| --- | --- | --- | --- | --- | --- | --- | --- |
| 300 | 32% | 28% | 19% | 32% | 55% | 25% | 37% |
| 600 | 45% | 42% | 27% | 37% | 63% | 30% | 58% |

The bars cover the sampling alone. Incoherent scattering, absorption, scattering by several phonons and the modes' widths are left out, as is which Q and E an instrument can reach. In S14 45% of the rms force at 600 K isn't harmonic, so its values at that temperature and above are rough. For Nb in S14 55% of the rms force isn't harmonic at 300 K, so that element's motion is rough from there. No separate long-range electric term is added to the phonons, so the splitting of longitudinal from transverse optical modes is missing at Γ and rough near it.
